# Isotope shifts of the vibrations: LiSn2Pd2Cl9, polymorph S1

The nominal charges in LiSn2Pd2Cl9 are Li +1, Sn +2, Pd +2 and Cl -1.

The modes are from r²SCAN+rVV10, in our DFT code.

Changing an isotope changes the masses and leaves the force constants alone, so the shifts show which atoms each line belongs to. The dynamical matrix was built again from the force constants that were calculated for the vibrations at Γ, with each of the elements below in turn given another mass, and modes were paired by the overlap of their eigenvectors. A star marks a pair whose squared overlap is under 0.7, where the new mass mixes neighbouring modes and the shift means little. The masses are physical constants.

| Element | Usual mass (amu) | Substituted mass (amu) |
| --- | --- | --- |
| Li | 6.940 | 6.015 |
| Cl | 35.450 | 36.966 |
| Sn | 118.710 | 123.905 |

| cm⁻¹ | Symmetry | Li's share (%), and shift with ⁶Li (cm⁻¹) | Cl's share (%), and shift with ³⁷Cl (cm⁻¹) | Sn's share (%), and shift with ¹²⁴Sn (cm⁻¹) |
| --- | --- | --- | --- | --- |
| 33.4 | A | 1, 0.03 | 66, -0.47 | 31, -0.23 |
| 44.1 | A | 2, 0.05 | 52, -0.49 | 43, -0.41 |
| 56.1 | A | 0, 0.01 | 56, -0.67 | 24, -0.29 |
| 62.3 | A | 1, 0.03 | 68, -0.88 | 17, -0.23 |
| 68.3 | A | 2, 0.07 | 39, -0.56 | 22, -0.32 |
| 74.0 | A | 5, 0.24 | 67, -1.04 | 7, -0.12 |
| 78.0 | A | 2, 0.08 | 57, -0.93 | 19, -0.32 |
| 81.5 | A | 2, 0.14 | 63, -1.08 | 18, -0.32 |
| 87.9 | A | 2, 0.09 | 82, -1.53 | 10, -0.19 |
| 89.4 | A | 1, 0.05 | 72, -1.31 | 4, -0.08 |
| 99.2 | A | 1, 0.05 | 63, -1.30 | 25, -0.53 |
| 101.1 | A | 7, 0.46 | 62, -1.31 | 9, -0.20 |
| 105.8 | A | 3, 0.21 | 72, -1.61 | 9, -0.20 |
| 108.4 | A | 2, 0.12 | 66, -1.46 | 17, -0.40 |
| 114.9 | A | 1, 0.10 | 52, -1.26 | 4, -0.11 |
| 120.6 | A | 1, 0.11 | 76, -1.92 | 11, -0.28 |
| 122.5 | A | 2, 0.17 | 71, -1.73 | 7, -0.17 |
| 132.5 | A | 1, 0.09 | 84, -2.31 | 10, -0.27 |
| 145.5 | A | 1, 0.05 | 80, -2.42 | 16, -0.50 |
| 150.4 | A | 2, 0.16 | 85, -2.65 | 7, -0.23 |
| 168.5 | A | 10, 0.87 | 84, -2.96 | 4, -0.16 |
| 172.4 | A | 3, 0.35 | 81, -2.92 | 13, -0.46 |
| 189.5 | A | 1, 0.12 | 93, -3.66 | 4, -0.16 |
| 193.1 | A | 1, 0.05 | 75, -3.04 | 20, -0.83 |
| 197.9 | A | 62, 9.56 | 37, -1.46 | 2, -0.06 |
| 224.3 | A | 0, 0.04 | 32, -1.50 | 16, -0.76 |
| 234.8 | A | 0, 0.02 | 38, -1.82 | 9, -0.43 |
| 265.7 | A | 7, 0.97 | 82, -4.55 | 11, -0.60 |
| 274.5 | A | 1, 0.09 | 98, -5.55 | 1, -0.06 |
| 281.5 | A | 0, 0.01 | 100, -5.81 | 0, -0.01 |
| 304.0 | A | 10, 0.34 | 69, -4.58 | 18, -1.19 |
| 307.1 | A | 69, 15.32* | 26, -1.45 | 4, -0.24 |
| 318.9 | A | 0, -0.03 | 63, -4.13 | 0, -0.02 |
| 320.3 | A | 1, -0.27 | 63, -4.12 | 1, -0.07 |
| 325.5 | A | 11, 4.25* | 69, -4.66 | 18, -1.23 |
| 338.5 | A | 5, 1.05 | 71, -4.95 | 24, -1.67 |
| 348.9 | A | 54, 24.00* | 35, -2.55 | 10, -0.62* |
| 349.7 | A | 5, 0.23 | 70, -5.44 | 23, -1.85* |
| 356.7 | A | 21, -1.28* | 58, -3.77 | 20, -1.41 |

For a small change of mass, or a mode that the element dominates, and unless the mode mixes with a near one of its own symmetry, a shift is close to ω[√(1 − s(1 − m/m′)) − 1], where m and m′ are the two masses and s is the element's share of the kinetic energy. That is exact for a diatomic molecule, and for any mode to first order in the change of mass. For the mode at 198 cm⁻¹ (A) with ⁶Li that is 197.9 × [√(1 − 0.616 × -0.1538) − 1] = 9.16 cm⁻¹, against 9.56 from the whole matrix. The shifts are harmonic, and leave out the change of volume and the disorder of a mixture of isotopes.

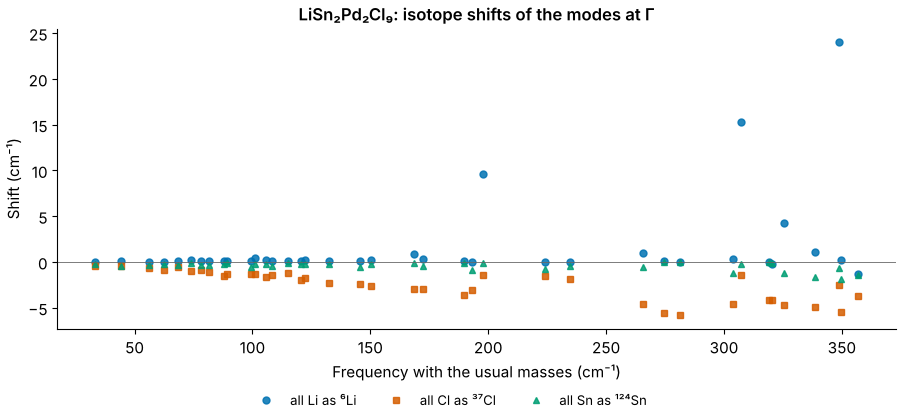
How far each real mode at Γ of polymorph S1 of LiSn2Pd2Cl9 moves when all atoms of one element are given another isotope's mass.
